# Charges and bonding: Cr2Se2O7, polymorph S1

The nominal charges in Cr2Se2O7 are Cr +3, Se +4 and O -2.

It is one ordered structure, in space group P-1.

Bader's analysis divides space at the surfaces across which the electron density has no gradient, so that each nucleus has a basin. The basins were found in the density of all electrons, rebuilt from the projector-augmented waves, with the weights of Yu and Trinkle in critic2. The smooth valence density was then added up in them, since a grid can't resolve the cusps at the nuclei.

The cell has 22 atoms, and these vectors in Å, which fix the axes x, y and z and all fractional coordinates: a₁ = (5.0804, -0.0300, -0.0080); a₂ = (0.3767, 7.2158, 0.0016); a₃ = (2.1843, 2.0125, 7.5046). The density is that of r²SCAN+rVV10 in VASP at 600 eV, on a 5×4×3 mesh of k-points, and is tabulated on a grid of 80×108×120 points. A Hubbard U − J of 2.2 eV on the d shell of Cr is added, as calculated in VASP for this composition, chosen within the range tried to match HSE06's moment, and the structure is kept as it was relaxed, without a U and with the relaxation's own spins. The spins are in the lowest collinear order that was found for a cell of 22 atoms, with opposed sublattices.

```
       N       E                     dE             d eps       ncg     rms          rms(c)
DAV:   1     0.411168625372E+04    0.41117E+04   -0.79070E+04 14248   0.219E+03
DAV:   2     0.663690885437E+03   -0.34480E+04   -0.33418E+04 18808   0.121E+03
DAV:   3    -0.135630121388E+03   -0.79932E+03   -0.74997E+03 23796   0.638E+02
DAV:   4    -0.293428071007E+03   -0.15780E+03   -0.14893E+03 24848   0.334E+02
DAV:   5    -0.318825834723E+03   -0.25398E+02   -0.24556E+02 24816   0.123E+02
DAV:   6    -0.323815060247E+03   -0.49892E+01   -0.47946E+01 24824   0.399E+01    0.487E+01
DAV:   7    -0.233518824902E+03    0.90296E+02   -0.10962E+02 23776   0.119E+02    0.252E+01
DAV:   8    -0.231621524150E+03    0.18973E+01   -0.42627E+01 24272   0.583E+01    0.190E+01
DAV:   9    -0.232489789564E+03   -0.86827E+00   -0.60650E+00 24704   0.183E+01    0.138E+01
DAV:  10    -0.232953213786E+03   -0.46342E+00   -0.44619E+00 24000   0.188E+01    0.484E+00
DAV:  11    -0.233156791122E+03   -0.20358E+00   -0.10931E+00 23912   0.837E+00    0.234E+00
DAV:  12    -0.233130974871E+03    0.25816E-01   -0.22688E-01 25224   0.476E+00    0.120E+00
DAV:  13    -0.233134817736E+03   -0.38429E-02   -0.11324E-01 24784   0.236E+00    0.417E-01
DAV:  14    -0.233135755561E+03   -0.93783E-03   -0.21366E-02 24272   0.192E+00    0.203E-01
DAV:  15    -0.233136504211E+03   -0.74865E-03   -0.55515E-03 25296   0.509E-01    0.129E-01
DAV:  16    -0.233136799411E+03   -0.29520E-03   -0.19821E-03 23928   0.521E-01    0.424E-02
DAV:  17    -0.233136923845E+03   -0.12443E-03   -0.61946E-04 23632   0.171E-01    0.311E-02
DAV:  18    -0.233136944436E+03   -0.20591E-04   -0.18871E-04 13600   0.789E-02    0.204E-02
DAV:  19    -0.233136945538E+03   -0.11013E-05   -0.92425E-05 15216   0.714E-02    0.803E-03
DAV:  20    -0.233136947268E+03   -0.17303E-05   -0.30175E-05 11904   0.573E-02
   1 F= -.23313695E+03 E0= -.23313695E+03  d E =-.207615E-16  mag=     0.0000
```

This is critic2's table, with the atoms in order of atomic number. Volumes are in bohr³, each of 0.14818 Å³. The last column has the valence electrons in each basin, and the columns cp, ncp and mult, which label the sites, aren't used. Nor are Pop and Lap, the sums of the whole density and its Laplacian, which the cusps spoil.

```
* Integrated atomic properties
# Integrable properties 1 to 4
# Id   cp   ncp   Name  Z   mult     Volume            Pop             Lap          electrons
  1    1    1      O    8   --   7.99914946E+01  9.15369050E+00  5.64909576E-02  7.16970783E+00
  2    2    1      O    8   --   7.99914950E+01  9.15369116E+00  5.64987693E-02  7.16970695E+00
  3    3    2      O    8   --   1.03929964E+02  9.09854450E+00  1.11156329E-01  7.10302982E+00
  4    4    3      O    8   --   7.72627946E+01  9.10280846E+00  1.95246406E-01  7.12094764E+00
  5    5    4      O    8   --   7.96252440E+01  9.11803164E+00  5.42986712E-02  7.13890981E+00
  6    6    5      O    8   --   9.88759607E+01  9.18751696E+00  3.92036948E-03  7.11136071E+00
  7    7    6      O    8   --   8.12311088E+01  9.21302238E+00  8.77798091E-02  7.19421758E+00
  8    8    7      O    8   --   9.48910972E+01  9.08258271E+00 -9.62655035E-03  7.08731010E+00
  9    9    7      O    8   --   9.48911254E+01  9.08258146E+00 -9.61346047E-03  7.08730901E+00
  10   10   6      O    8   --   8.12311325E+01  9.21302262E+00  8.79864435E-02  7.19421758E+00
  11   11   5      O    8   --   9.88759039E+01  9.18751763E+00  3.96516022E-03  7.11135864E+00
  12   12   4      O    8   --   7.96253771E+01  9.11803433E+00  5.44016720E-02  7.13891375E+00
  13   13   3      O    8   --   7.72628320E+01  9.10280676E+00  1.95229339E-01  7.12094737E+00
  14   14   2      O    8   --   1.03929958E+02  9.09854612E+00  1.11146182E-01  7.10303157E+00
  15   15   8      Cr   24  --   5.17322812E+01  2.14781853E+01 -9.16093444E-02  1.20540935E+01
  16   16   8      Cr   24  --   5.17322889E+01  2.14781854E+01 -9.15860325E-02  1.20540932E+01
  17   17   9      Cr   24  --   5.20619615E+01  2.13253889E+01 -7.52992183E-01  1.20784485E+01
  18   18   9      Cr   24  --   5.20619521E+01  2.13253889E+01 -7.53279015E-01  1.20784491E+01
  19   19   10     Se   34  --   1.00717680E+02  3.09490212E+01 -5.26994326E-01  3.98495124E+00
  20   20   10     Se   34  --   1.00717688E+02  3.09490235E+01 -5.27017130E-01  3.98495191E+00
  21   21   11     Se   34  --   1.08584588E+02  3.07805594E+01  8.72306270E-01  3.95702089E+00
  22   22   11     Se   34  --   1.08584747E+02  3.07805581E+01  8.72291663E-01  3.95702286E+00
------------------------------------------------------------------------------------------------
  Sum                            1.85780867E+03  3.36978708E+02 -3.11684012E-12  1.64000000E+02
```

critic2 took 2.8 s, reading the grids included, with 16 threads (AMD EPYC).

The basins hold 164.000 of the cell's 164 valence electrons, and fill 275.30 of its 275.30 Å³. An atom's charge is the valence count that the calculation gives it, less the electrons N in its basin. Its radius is that of a sphere of the basin's volume.

The moments are sums of VASP's spin density in soft-edged spheres round the atoms, as large as can be without overlapping (radii Cr 0.86 Å). They miss the spin between the spheres, so they can lie below VASP's projected moments.

| Site | Atoms | Fractional position | Valence | N | Charge (e) | Volume (Å³) | Radius (Å) | Moment in a sphere (μB) |
| --- | --- | --- | --- | --- | --- | --- | --- | --- |
| Cr1 | 2 | 0.714 0.321 0.281 | 14 | 12.054 | +1.946 | 7.67 | 1.22 | +2.36, -2.36 |
| Cr2 | 2 | 0.174 0.525 0.329 | 14 | 12.078 | +1.922 | 7.71 | 1.23 | +2.35, -2.35 |
| Se1 | 2 | 0.270 0.140 0.648 | 6 | 3.985 | +2.015 | 14.92 | 1.53 | 0.00, 0.00 |
| Se2 | 2 | 0.313 0.252 0.029 | 6 | 3.957 | +2.043 | 16.09 | 1.57 | 0.00, 0.00 |
| O1 | 2 | 0.432 0.418 0.822 | 6 | 7.170 | -1.170 | 11.85 | 1.41 | 0.00, 0.00 |
| O2 | 2 | 0.035 0.783 0.249 | 6 | 7.103 | -1.103 | 15.40 | 1.54 | 0.00, 0.00 |
| O3 | 2 | 0.333 0.270 0.421 | 6 | 7.121 | -1.121 | 11.45 | 1.40 | -0.01, +0.01 |
| O4 | 2 | 0.105 0.403 0.140 | 6 | 7.139 | -1.139 | 11.80 | 1.41 | 0.00, 0.00 |
| O5 | 2 | 0.403 0.778 0.900 | 6 | 7.111 | -1.111 | 14.65 | 1.52 | 0.00, 0.00 |
| O6 | 2 | 0.182 0.575 0.550 | 6 | 7.194 | -1.194 | 12.04 | 1.42 | -0.02, +0.02 |
| O7 | 2 | 0.165 0.931 0.624 | 6 | 7.087 | -1.087 | 14.06 | 1.50 | -0.01, +0.01 |

For an error bar the charges were found again in r²SCAN+U with lighter settings: 500 eV, a 2×2×2 mesh, a grid of 60×90×96 points and no rVV10.

```
* Integrated atomic properties
# Integrable properties 1 to 4
# Id   cp   ncp   Name  Z   mult     Volume            Pop             Lap          electrons
  1    1    1      O    8   --   8.00046880E+01  9.18837790E+00  1.15424144E+00  7.16898847E+00
  2    2    1      O    8   --   8.00046880E+01  9.18837790E+00  1.15424144E+00  7.16898847E+00
  3    3    2      O    8   --   1.03766400E+02  9.12849817E+00  5.50253540E-02  7.10077246E+00
  4    4    3      O    8   --   7.71835363E+01  9.09231318E+00 -5.60468121E-01  7.11919928E+00
  5    5    4      O    8   --   7.94545794E+01  9.07735545E+00 -6.44060064E-01  7.13703186E+00
  6    6    5      O    8   --   9.88283640E+01  9.09932684E+00 -3.05970682E+00  7.10840483E+00
  7    7    6      O    8   --   8.11151810E+01  9.20953083E+00  6.67026215E-01  7.18929593E+00
  8    8    7      O    8   --   9.52543238E+01  9.21005233E+00 -6.89873215E-01  7.08895426E+00
  9    9    7      O    8   --   9.52543238E+01  9.21005233E+00 -6.89873215E-01  7.08895426E+00
  10   10   6      O    8   --   8.11151810E+01  9.20953083E+00  6.67026215E-01  7.18929593E+00
  11   11   5      O    8   --   9.88283640E+01  9.09932684E+00 -3.05970682E+00  7.10840483E+00
  12   12   4      O    8   --   7.94545794E+01  9.07735545E+00 -6.44060064E-01  7.13703186E+00
  13   13   3      O    8   --   7.71835363E+01  9.09231318E+00 -5.60468121E-01  7.11919928E+00
  14   14   2      O    8   --   1.03766400E+02  9.12849817E+00  5.50253540E-02  7.10077246E+00
  15   15   8      Cr   24  --   5.17583789E+01  2.64133866E+01  3.18713345E+00  1.20580757E+01
  16   16   8      Cr   24  --   5.17583789E+01  2.64133866E+01  3.18713345E+00  1.20580757E+01
  17   17   9      Cr   24  --   5.20991789E+01  2.09582437E+01  1.79795276E+00  1.20828147E+01
  18   18   9      Cr   24  --   5.20991789E+01  2.09582437E+01  1.79795276E+00  1.20828147E+01
  19   19   10     Se   34  --   1.00763991E+02  3.05355475E+01 -8.09751382E-02  3.98576534E+00
  20   20   10     Se   34  --   1.00763991E+02  3.05355475E+01 -8.09751381E-02  3.98576534E+00
  21   21   11     Se   34  --   1.08675716E+02  3.03966887E+01 -1.82629587E+00  3.96070485E+00
  22   22   11     Se   34  --   1.08675716E+02  3.03966887E+01 -1.82629587E+00  3.96070485E+00
------------------------------------------------------------------------------------------------
  Sum                            1.85780867E+03  3.44618642E+02 -8.11906098E-12  1.64000015E+02
```

critic2 took 1.6 s, reading the grids included, with 16 threads (AMD EPYC).

Then they were found with those settings in the hybrid HSE06, with no U.

```
       N       E                     dE             d eps       ncg     rms          rms(c)
DAV:   1    -0.204239752531E+03   -0.20424E+03   -0.26988E+00  5442   0.182E+01    0.131E+00
DAV:   2    -0.204283300168E+03   -0.43548E-01   -0.29282E-01  6200   0.619E+00    0.106E+00
DAV:   3    -0.204279803948E+03    0.34962E-02   -0.43286E-02  6314   0.206E+00    0.789E-01
DAV:   4    -0.204277098924E+03    0.27050E-02   -0.90215E-03  5018   0.104E+00    0.560E-01
DAV:   5    -0.204275668476E+03    0.14304E-02   -0.26349E-03  3390   0.644E-01    0.420E-01
DAV:   6    -0.204275131583E+03    0.53689E-03   -0.32780E-03  3688   0.495E-01    0.303E-01
DAV:   7    -0.204274922126E+03    0.20946E-03   -0.84718E-04  2694   0.425E-01    0.226E-01
DAV:   8    -0.204274825411E+03    0.96716E-04   -0.59698E-04  2588   0.390E-01    0.168E-01
DAV:   9    -0.204274800636E+03    0.24774E-04   -0.52372E-04  2538   0.399E-01    0.125E-01
DAV:  10    -0.204274813430E+03   -0.12793E-04   -0.48745E-04  2496   0.369E-01    0.930E-02
DAV:  11    -0.204274842710E+03   -0.29281E-04   -0.43207E-04  2466   0.371E-01    0.696E-02
DAV:  12    -0.204274876538E+03   -0.33828E-04   -0.37994E-04  2406   0.330E-01    0.516E-02
DAV:  13    -0.204274909505E+03   -0.32967E-04   -0.32495E-04  2374   0.326E-01    0.389E-02
DAV:  14    -0.204274939070E+03   -0.29565E-04   -0.27780E-04  2328   0.284E-01
   1 F= -.20427494E+03 E0= -.20427494E+03  d E =-.121918E-10  mag=    -0.0000
```

```
* Integrated atomic properties
# Integrable properties 1 to 4
# Id   cp   ncp   Name  Z   mult     Volume            Pop             Lap          electrons
  1    1    1      O    8   --   8.01250975E+01  9.20004961E+00  1.09891074E+00  7.18042958E+00
  2    2    1      O    8   --   8.01252700E+01  9.20005878E+00  1.09892857E+00  7.18044056E+00
  3    3    2      O    8   --   1.04098292E+02  9.14266069E+00  4.52554113E-02  7.11485785E+00
  4    4    3      O    8   --   7.72598671E+01  9.10235015E+00 -4.83302223E-01  7.12909955E+00
  5    5    4      O    8   --   7.95517515E+01  9.08810141E+00 -5.77000579E-01  7.14753939E+00
  6    6    5      O    8   --   9.92298125E+01  9.11490452E+00 -2.72079980E+00  7.12378321E+00
  7    7    6      O    8   --   8.09216312E+01  9.20659669E+00  3.76246987E-01  7.18674741E+00
  8    8    7      O    8   --   9.55775148E+01  9.22369992E+00 -6.59723884E-01  7.10262831E+00
  9    9    7      O    8   --   9.55776750E+01  9.22370434E+00 -6.59693522E-01  7.10263025E+00
  10   10   6      O    8   --   8.09217985E+01  9.20660647E+00  3.76614688E-01  7.18676408E+00
  11   11   5      O    8   --   9.92293889E+01  9.11489518E+00 -2.72067963E+00  7.12377123E+00
  12   12   4      O    8   --   7.95519095E+01  9.08810415E+00 -5.77024394E-01  7.14754280E+00
  13   13   3      O    8   --   7.72599449E+01  9.10234668E+00 -4.83292617E-01  7.12909698E+00
  14   14   2      O    8   --   1.04098514E+02  9.14266853E+00  4.52442573E-02  7.11486820E+00
  15   15   8      Cr   24  --   5.20604432E+01  2.64189453E+01  3.05833569E+00  1.20632013E+01
  16   16   8      Cr   24  --   5.20603440E+01  2.64189478E+01  3.05884797E+00  1.20632035E+01
  17   17   9      Cr   24  --   5.23958768E+01  2.09646604E+01  1.70454967E+00  1.20888269E+01
  18   18   9      Cr   24  --   5.23957550E+01  2.09646654E+01  1.70458676E+00  1.20888258E+01
  19   19   10     Se   34  --   9.99380557E+01  3.04932760E+01 -6.71256391E-02  3.94414361E+00
  20   20   10     Se   34  --   9.99383356E+01  3.04932978E+01 -6.71216867E-02  3.94415856E+00
  21   21   11     Se   34  --   1.07746019E+02  3.03541721E+01 -1.77585154E+00  3.91874165E+00
  22   22   11     Se   34  --   1.07745376E+02  3.03541514E+01 -1.77590522E+00  3.91871463E+00
------------------------------------------------------------------------------------------------
  Sum                            1.85780867E+03  3.44618863E+02  2.75113266E-12  1.64000015E+02
```

The error bar is the root of the sum of the squares of the two changes in each element's mean. It covers the settings and the choice between these two functionals, and not the choice of how to divide space.

| Element | First run (e) | Lighter settings (e) | HSE06 (e) | ± |
| --- | --- | --- | --- | --- |
| Cr | +1.934 | +1.930 | +1.924 | 0.007 |
| Se | +2.029 | +2.027 | +2.069 | 0.042 |
| O | -1.132 | -1.130 | -1.141 | 0.010 |

Hirshfeld's rule divides space otherwise. It shares the density at each point among the atoms in proportion to their free, neutral densities, and usually gives smaller charges. Here it was applied to the smooth valence density of the first run.

```
* Integrated atomic properties
# Integrable properties 1 to 4
# Id   cp   ncp   Name  Z   mult     Volume            Pop             Lap          electrons
  1    1    1      O    8   --   5.36507863E+01  8.28659298E+00 -2.25531586E+00  6.29115299E+00
  2    2    1      O    8   --   5.36507863E+01  8.28659433E+00 -2.25531446E+00  6.29115314E+00
  3    3    2      O    8   --   6.98035361E+01  8.30832013E+00 -1.92274485E+00  6.29810512E+00
  4    4    3      O    8   --   5.37146798E+01  8.27205653E+00 -2.16034201E+00  6.28007888E+00
  5    5    4      O    8   --   5.43183227E+01  8.26155823E+00 -2.18918151E+00  6.27053325E+00
  6    6    5      O    8   --   6.62558523E+01  8.37649784E+00 -1.97237904E+00  6.28419623E+00
  7    7    6      O    8   --   5.45415328E+01  8.44566331E+00 -1.92592348E+00  6.43040131E+00
  8    8    7      O    8   --   6.52879621E+01  8.29151827E+00 -1.90989280E+00  6.28179808E+00
  9    9    7      O    8   --   6.52879621E+01  8.29151662E+00 -1.90989136E+00  6.28179706E+00
  10   10   6      O    8   --   5.45415328E+01  8.44566286E+00 -1.92592413E+00  6.43040044E+00
  11   11   5      O    8   --   6.62558523E+01  8.37649904E+00 -1.97237883E+00  6.28419543E+00
  12   12   4      O    8   --   5.43183227E+01  8.26155896E+00 -2.18918335E+00  6.27053449E+00
  13   13   3      O    8   --   5.37146798E+01  8.27205532E+00 -2.16034080E+00  6.28007903E+00
  14   14   2      O    8   --   6.98035361E+01  8.30832153E+00 -1.92274757E+00  6.29810614E+00
  15   15   8      Cr   24  --   1.07360736E+02  2.28739966E+01  3.84108969E+00  1.34353502E+01
  16   16   8      Cr   24  --   1.07360736E+02  2.28739964E+01  3.84109040E+00  1.34353502E+01
  17   17   9      Cr   24  --   1.04820863E+02  2.27099330E+01  3.76869246E+00  1.34506137E+01
  18   18   9      Cr   24  --   1.04820863E+02  2.27099332E+01  3.76869411E+00  1.34506146E+01
  19   19   10     Se   34  --   1.45274340E+02  3.24164263E+01  3.38478120E+00  5.50399020E+00
  20   20   10     Se   34  --   1.45274340E+02  3.24164292E+01  3.38477937E+00  5.50399115E+00
  21   21   11     Se   34  --   1.53875725E+02  3.22467891E+01  3.34121765E+00  5.47377788E+00
  22   22   11     Se   34  --   1.53875725E+02  3.22467880E+01  3.34121519E+00  5.47378007E+00
------------------------------------------------------------------------------------------------
  Sum                            1.85780867E+03  3.36978708E+02  4.01754185E-11  1.64000000E+02
```

critic2 took 7.5 s, reading the grids included, with 16 threads (AMD EPYC).

| Element | Valence | Mean N | Hirshfeld charge (e) | Bader charge (e) |
| --- | --- | --- | --- | --- |
| Cr | 14 | 13.443 | +0.557 | +1.934 |
| Se | 6 | 5.489 | +0.511 | +2.029 |
| O | 6 | 6.305 | -0.305 | -1.132 |

The nominal charges are oxidation states that were assumed with the composition, and not calculated, so they need not be this structure's. Against them the mean Bader charges are Cr +1.93 for +3 (64%), Se +2.03 for +4 (51%) and O -1.13 for -2 (57%).

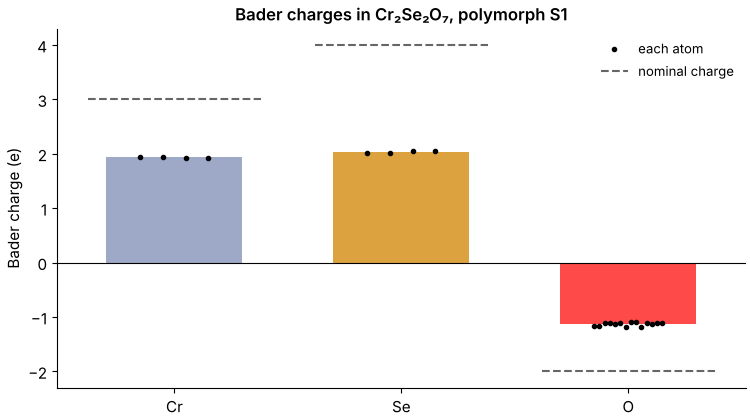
The Bader charge of each atom (dots) and each element's mean (bars), with the assumed nominal charges (dashed).

Neighbours are pairs with no third atom in the sphere that they span, and within 1.2 times either atom's nearest distance, with each distance scaled by the two covalent radii. A contact with under a fifth of the density of the densest one between the same elements is left out, as is one whose line dips twice. Along each pair's straight line the density of all electrons was interpolated, and its least value found. That lies close to the bond critical point of an unbent bond. It is low where closed shells touch, and higher where electrons are shared. Its place divides the distance into two radii.

| Pair | Distance (Å) | In the cell | Least density (e/Å³) | First radius (Å) | Second radius (Å) |
| --- | --- | --- | --- | --- | --- |
| Se2–O5 | 1.675 | 2 | 1.504 | 0.80 | 0.87 |
| Se1–O2 | 1.696 | 2 | 1.450 | 0.81 | 0.88 |
| Se1–O7 | 1.696 | 2 | 1.451 | 0.81 | 0.88 |
| Se2–O4 | 1.739 | 2 | 1.321 | 0.83 | 0.90 |
| Se2–O1 | 1.753 | 2 | 1.281 | 0.84 | 0.91 |
| Se1–O3 | 1.777 | 2 | 1.222 | 0.85 | 0.92 |
| Cr2–O6 | 1.885 | 2 | 0.797 | 0.92 | 0.96 |
| Cr1–O6 | 1.917 | 2 | 0.698 | 0.94 | 0.98 |
| Cr2–O6 | 1.917 | 2 | 0.693 | 0.94 | 0.98 |
| Cr1–O7 | 1.923 | 2 | 0.667 | 0.94 | 0.98 |
| Cr1–O3 | 1.956 | 2 | 0.622 | 0.94 | 1.02 |
| Cr2–O2 | 1.973 | 2 | 0.578 | 0.95 | 1.03 |
| Cr2–O3 | 2.012 | 2 | 0.520 | 0.97 | 1.05 |
| Cr1–O5 | 2.014 | 2 | 0.504 | 0.97 | 1.05 |
| Cr1–O4 | 2.033 | 2 | 0.495 | 0.98 | 1.06 |
| Cr1–O1 | 2.041 | 2 | 0.474 | 0.98 | 1.06 |
| Cr2–O1 | 2.042 | 2 | 0.479 | 0.98 | 1.06 |
| Cr2–O4 | 2.062 | 2 | 0.449 | 0.99 | 1.07 |

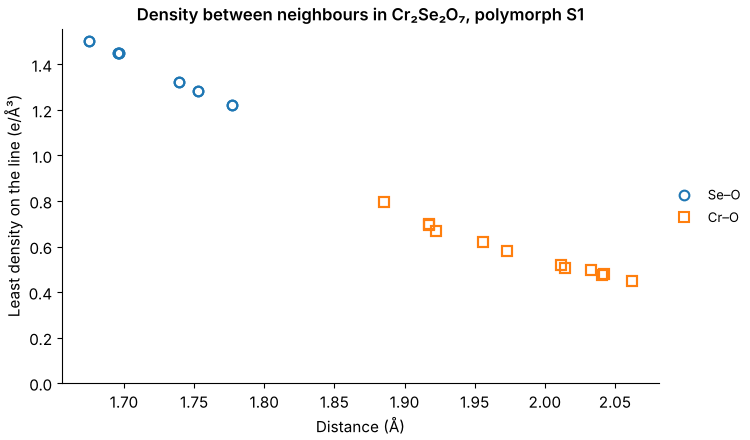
The least electron density on the straight line between each pair of neighbours, against their distance.

This is the density in e/Å³ along the densest contact of each pair of elements, against the share of the way from the first atom to the second.

| Share | Se–O, 1.68 Å | Cr–O, 1.89 Å |
| --- | --- | --- |
| 0.15 | 79.3 | 16.9 |
| 0.20 | 34.8 | 11.8 |
| 0.25 | 13.4 | 7.22 |
| 0.30 | 5.43 | 3.9 |
| 0.35 | 2.69 | 2.07 |
| 0.40 | 1.79 | 1.21 |
| 0.45 | 1.53 | 0.863 |
| 0.50 | 1.52 | 0.801 |
| 0.55 | 1.66 | 0.919 |
| 0.60 | 1.95 | 1.21 |
| 0.65 | 2.41 | 1.69 |
| 0.70 | 3.09 | 2.42 |
| 0.75 | 4.01 | 3.51 |
| 0.80 | 5.13 | 4.98 |
| 0.85 | 6.98 | 6.83 |

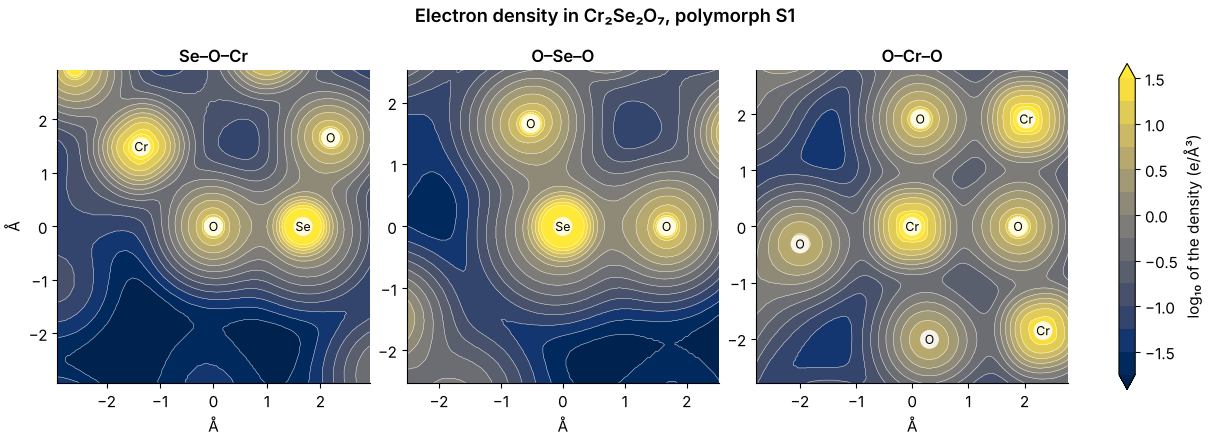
The density of all electrons in planes through Se–O–Cr, O–Se–O and O–Cr–O, with contours a quarter of a decade apart. Atoms within 0.35 Å of a plane are labelled.

The electron localisation function, ELF, is near 1 where electrons pair, 0.5 in a uniform gas, and near 0 between closed shells. It was found from the smooth valence orbitals, as the mean of the two spins', on a grid of 30×48×48 points, so it is only qualitative near a nucleus, and means nothing inside the cores. These are its values along the same lines.

| Share | Se–O | Cr–O |
| --- | --- | --- |
| 0.25 | 0.62 | 0.66 |
| 0.30 | 0.66 | 0.56 |
| 0.35 | 0.70 | 0.38 |
| 0.40 | 0.73 | 0.20 |
| 0.45 | 0.74 | 0.14 |
| 0.50 | 0.76 | 0.24 |
| 0.55 | 0.77 | 0.50 |
| 0.60 | 0.78 | 0.74 |
| 0.65 | 0.77 | 0.83 |
| 0.70 | 0.73 | 0.83 |
| 0.75 | 0.66 | 0.80 |

| Pair | Mean ELF where the density is least |
| --- | --- |
| Se–O | 0.75 |
| Cr–O | 0.13 |

Its maxima above 0.6 that lie over 0.45 Å from every nucleus mark bonding pairs, lone pairs, or the closed outer shell of an anion or a cation. One this close to a heavy atom can lie inside its core. In a void with almost no density the function is unreliable. Those over 0.5 Å beyond the nearest atom's covalent radius aren't listed. This is the highest beside each site.

| Nearest site | ELF | Fractional position | Distance (Å) | Next nearest | Its distance (Å) |
| --- | --- | --- | --- | --- | --- |
| Se2 | 0.99 | 0.233 0.146 0.021 | 0.91 | O5 | 2.24 |
| Se1 | 0.98 | 0.600 0.854 0.312 | 0.81 | O2 | 2.20 |
| O3 | 0.89 | 0.300 0.208 0.396 | 0.58 | Se1 | 1.93 |
| O7 | 0.89 | 0.933 0.062 0.396 | 0.56 | Se1 | 1.98 |
| O2 | 0.89 | 0.133 0.833 0.250 | 0.63 | Se1 | 2.02 |
| O4 | 0.89 | 0.100 0.479 0.083 | 0.62 | Se2 | 2.00 |
| O5 | 0.88 | 0.633 0.146 0.083 | 0.61 | Se2 | 1.88 |
| O1 | 0.88 | 0.400 0.375 0.771 | 0.63 | Se2 | 1.97 |
| O6 | 0.86 | 0.267 0.521 0.562 | 0.58 | Cr1 | 1.94 |
| Cr1 | 0.78 | 0.200 0.688 0.708 | 0.47 | O6 | 1.71 |
| Cr2 | 0.78 | 0.900 0.438 0.646 | 0.49 | O2 | 1.66 |

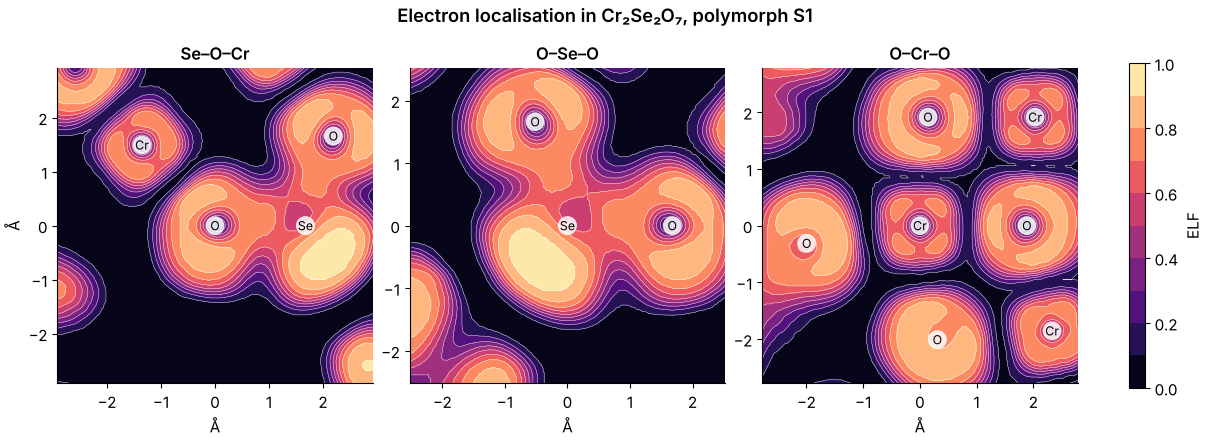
The electron localisation function of the valence electrons in planes through Se–O–Cr, O–Se–O and O–Cr–O. Atoms within 0.35 Å of a plane are labelled, and values inside their cores mean nothing. Any specks or ragged edges where the density is low are numerical noise.

VASP averages an electron's electrostatic energy in the smooth density over a small sphere round each nucleus. Between atoms of one element, a lower energy tends to bind the core electrons more tightly. It isn't a core level, which also feels exchange and correlation, and the true shape of the atom's own shells inside its sphere. So calculated core levels can split by more or less. These are VASP's values in eV, with the atoms in order of atomic number.

```
 average (electrostatic) potential at core
       1-120.4598       2-120.4599       3-119.7715       4-120.2379       5-120.5661
       6-120.2023       7-118.7789       8-119.7975       9-119.7975      10-118.7789
      11-120.2023      12-120.5661      13-120.2379      14-119.7715      15 -99.2822
      16 -99.2822      17 -98.9547      18 -98.9547      19 -60.9012      20 -60.9012
      21 -61.4164      22 -61.4164
```

| Site | Energy at the core (eV) | Below the element's mean (eV) | Madelung potential of the Bader charges (V) | Of the nominal charges (V) |
| --- | --- | --- | --- | --- |
| Cr1 | -99.282 | +0.16 | -22.84 | -37.73 |
| Cr2 | -98.955 | -0.16 | -22.78 | -38.21 |
| Se1 | -60.901 | -0.26 | -21.77 | -41.83 |
| Se2 | -61.416 | +0.26 | -21.91 | -40.96 |
| O1 | -120.460 | +0.49 | +15.13 | +25.90 |
| O2 | -119.772 | -0.20 | +13.65 | +25.32 |
| O3 | -120.238 | +0.26 | +14.07 | +24.08 |
| O4 | -120.566 | +0.59 | +13.92 | +23.93 |
| O5 | -120.202 | +0.23 | +14.09 | +26.07 |
| O6 | -118.779 | -1.19 | +14.44 | +21.61 |
| O7 | -119.797 | -0.18 | +12.82 | +23.70 |

The Madelung potentials are Ewald sums over point charges at the other nuclei. A higher one binds electrons more tightly, but it leaves out the atom's own charge and the shapes of its neighbours, so it need not follow small shifts. Their energy, E = ½ Σ qV, is -13.09 eV per atom with the Bader charges and -40.92 with the nominal ones.
